# Thermal expansion and heat capacity: RbMgAuBr4, polymorph S3

The nominal charges in RbMgAuBr4 are Rb +1, Mg +2, Au +1 and Br -1.

The phonons here are calculated in the learned interatomic potential that was used for the structure search.

A harmonic crystal doesn't expand. A real one does because its frequencies change with strain, so that straining it can lower the phonons' free energy at the cost of some elastic energy. Two routes are taken. The first expands to first order about the static structure, which gives every direction. The second finds the least of the free energy over several volumes, which also gives the bulk modulus against temperature, but it keeps the static shape of the cell at each volume. Neither includes the change of frequency that the phonons' own amplitudes bring.

## Polymorph S3

The structure (P1, 28 atoms) was taken from DFT and relaxed again in the learned potential, since phonons need a structure at rest in the forces that are used. Its volume went from 29.870 to 29.598 Å³ per atom, a change of −0.9%, and the furthest that an atom moved within the cell was 0.072 Å. The conventional cell is then a = 6.740, b = 9.787 and c = 13.085 Å, with α = 106.1°, β = 91.9° and γ = 90.5°.

The force constants come from moving each of the 28 atoms of the primitive cell by ±0.02 Å along three axes, in a supercell of 1456 atoms whose shortest repeat is 38.1 Å. On a mesh of 12×8×6 wave vectors, which avoids Γ, the frequencies reach 9.78 THz and average 3.37 THz. The lowest is 0.08 THz, so none is imaginary.

The mesh's modes are spread as follows, per atom of the crystal. Each mode is divided among the elements by their shares of its kinetic energy.

| Frequency (THz) | All | Mg | Br | Rb | Au |
| --- | --- | --- | --- | --- | --- |
| 0.00 to 0.33 | 0.0051 | 0.0002 | 0.0025 | 0.0007 | 0.0017 |
| 0.33 to 0.65 | 0.0699 | 0.0009 | 0.0323 | 0.0074 | 0.0294 |
| 0.65 to 0.98 | 0.1616 | 0.0022 | 0.0689 | 0.0222 | 0.0683 |
| 0.98 to 1.30 | 0.2285 | 0.0028 | 0.0935 | 0.0532 | 0.0791 |
| 1.30 to 1.63 | 0.2437 | 0.0040 | 0.1124 | 0.0694 | 0.0578 |
| 1.63 to 1.96 | 0.2589 | 0.0056 | 0.1369 | 0.0736 | 0.0428 |
| 1.96 to 2.28 | 0.2589 | 0.0077 | 0.1565 | 0.0655 | 0.0292 |
| 2.28 to 2.61 | 0.2341 | 0.0075 | 0.1546 | 0.0520 | 0.0199 |
| 2.61 to 2.93 | 0.2599 | 0.0104 | 0.1682 | 0.0485 | 0.0328 |
| 2.93 to 3.26 | 0.1897 | 0.0113 | 0.1511 | 0.0208 | 0.0065 |
| 3.26 to 3.59 | 0.1369 | 0.0095 | 0.1188 | 0.0075 | 0.0011 |
| 3.59 to 3.91 | 0.0895 | 0.0058 | 0.0802 | 0.0031 | 0.0005 |
| 3.91 to 4.24 | 0.0314 | 0.0035 | 0.0271 | 0.0007 | 0.0001 |
| 4.24 to 4.56 | 0.0884 | 0.0096 | 0.0767 | 0.0020 | 0.0001 |
| 4.56 to 4.89 | 0.0453 | 0.0104 | 0.0341 | 0.0007 | 0.0001 |
| 4.89 to 5.22 | 0.0383 | 0.0177 | 0.0204 | 0.0002 | 0.0000 |
| 5.22 to 5.54 | 0.0503 | 0.0104 | 0.0377 | 0.0002 | 0.0021 |
| 5.54 to 5.87 | 0.0522 | 0.0268 | 0.0252 | 0.0001 | 0.0001 |
| 5.87 to 6.19 | 0.0698 | 0.0119 | 0.0576 | 0.0001 | 0.0003 |
| 6.19 to 6.52 | 0.0585 | 0.0188 | 0.0391 | 0.0001 | 0.0005 |
| 6.52 to 6.85 | 0.0067 | 0.0054 | 0.0012 | 0.0000 | 0.0001 |
| 6.85 to 7.17 | 0.0675 | 0.0270 | 0.0268 | 0.0001 | 0.0136 |
| 7.17 to 7.50 | 0.1396 | 0.0320 | 0.0667 | 0.0001 | 0.0408 |
| 7.50 to 7.82 | 0.0122 | 0.0089 | 0.0026 | 0.0000 | 0.0007 |
| 7.82 to 8.15 | 0.0689 | 0.0591 | 0.0091 | 0.0001 | 0.0006 |
| 8.15 to 8.48 | 0.0625 | 0.0554 | 0.0067 | 0.0001 | 0.0002 |
| 8.48 to 8.80 | 0.0339 | 0.0305 | 0.0033 | 0.0000 | 0.0000 |
| 8.80 to 9.13 | 0.0321 | 0.0285 | 0.0035 | 0.0000 | 0.0001 |
| 9.13 to 9.46 | 0.0042 | 0.0037 | 0.0005 | 0.0000 | 0.0000 |
| 9.46 to 9.78 | 0.0012 | 0.0011 | 0.0002 | 0.0000 | 0.0000 |

### Heat capacity and entropy

With x = hν/kT, a mode adds k·x²eˣ/(eˣ − 1)² to the heat capacity, k[x/(eˣ − 1) − ln(1 − e⁻ˣ)] to the entropy, and hν/2 + kT ln(1 − e⁻ˣ) to the free energy. These are averaged over the mesh, and given per atom. The mean square frequency is 16.46 THz², which corresponds to a Debye temperature of (h/k)·√(5⟨ν²⟩/3) = 251 K.

| T (K) | Free energy (meV) | Energy (meV) | Entropy (k) | Cv (k) | Cv (J/(g K)) |
| --- | --- | --- | --- | --- | --- |
| 0 | 20.89 | 20.89 | 0.0000 | 0.0000 | 0.0000 |
| 30 | 20.38 | 21.89 | 0.5840 | 0.9917 | 0.0921 |
| 40 | 19.73 | 22.90 | 0.9191 | 1.3400 | 0.1245 |
| 50 | 18.80 | 24.18 | 1.2485 | 1.6117 | 0.1498 |
| 75 | 15.28 | 28.19 | 1.9979 | 2.0751 | 0.1928 |
| 100 | 10.27 | 32.99 | 2.6366 | 2.3571 | 0.2190 |
| 125 | 3.99 | 38.28 | 3.1833 | 2.5359 | 0.2356 |
| 150 | −3.39 | 43.87 | 3.6567 | 2.6531 | 0.2465 |
| 200 | −20.90 | 55.63 | 4.4408 | 2.7886 | 0.2591 |
| 250 | −41.44 | 67.81 | 5.0714 | 2.8592 | 0.2657 |
| 300 | −64.46 | 80.23 | 5.5966 | 2.9000 | 0.2695 |
| 350 | −89.56 | 92.78 | 6.0457 | 2.9255 | 0.2718 |
| 400 | −116.47 | 105.43 | 6.4375 | 2.9424 | 0.2734 |
| 450 | −144.97 | 118.13 | 6.7848 | 2.9542 | 0.2745 |
| 500 | −174.89 | 130.88 | 7.0965 | 2.9627 | 0.2753 |
| 600 | −238.44 | 156.46 | 7.6378 | 2.9739 | 0.2763 |
| 700 | −306.29 | 182.12 | 8.0967 | 2.9807 | 0.2770 |
| 800 | −377.81 | 207.83 | 8.4951 | 2.9852 | 0.2774 |
| 900 | −452.56 | 233.56 | 8.8469 | 2.9882 | 0.2777 |
| 1000 | −530.18 | 259.32 | 9.1618 | 2.9904 | 0.2779 |

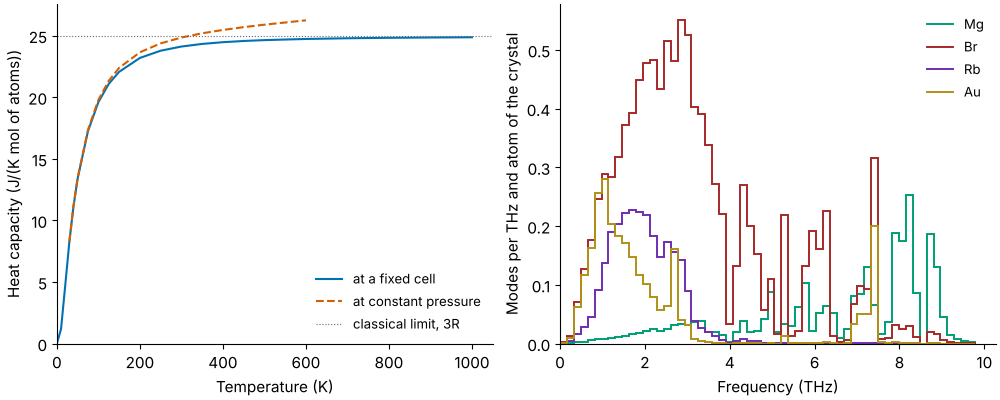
The lattice's heat capacity in S3 (left), and the density of the phonons from which it comes, divided among the elements by their shares of each mode's kinetic energy (right). The curve at constant pressure ends before the strain from warming passes 1.7% in the mean or 3% in one direction.

### Stiffness

The cell was strained by ±0.6% in each of the six Voigt directions, with shears as engineering strains, and its atoms were relaxed each time. x, y and z are the Cartesian axes in which the conventional cell's unit vectors are a = (1.000, 0.000, 0.000), b = (−0.009, 1.000, 0.000), c = (−0.033, −0.278, 0.960). Stresses are in GPa, and positive in tension.

| Strain | xx | yy | zz | yz | xz | xy | Energy (meV/atom) | Largest shift (Å) |
| --- | --- | --- | --- | --- | --- | --- | --- | --- |
| +xx | 0.202 | 0.087 | 0.073 | 0.003 | 0.011 | 0.019 | 0.115 | 0.013 |
| −xx | −0.211 | −0.092 | −0.076 | −0.003 | −0.011 | −0.020 | 0.117 | 0.013 |
| +yy | 0.087 | 0.182 | 0.087 | 0.013 | −0.007 | −0.001 | 0.104 | 0.014 |
| −yy | −0.092 | −0.193 | −0.091 | −0.015 | 0.008 | 0.000 | 0.107 | 0.015 |
| +zz | 0.073 | 0.087 | 0.190 | 0.021 | 0.018 | −0.004 | 0.108 | 0.017 |
| −zz | −0.076 | −0.091 | −0.199 | −0.022 | −0.018 | 0.003 | 0.111 | 0.017 |
| +yz | 0.003 | 0.015 | 0.021 | 0.066 | −0.012 | −0.010 | 0.039 | 0.016 |
| −yz | −0.003 | −0.015 | −0.022 | −0.067 | 0.014 | 0.009 | 0.037 | 0.016 |
| +xz | 0.010 | −0.008 | 0.017 | −0.013 | 0.046 | 0.003 | 0.027 | 0.018 |
| −xz | −0.011 | 0.008 | −0.019 | 0.013 | −0.045 | −0.003 | 0.027 | 0.018 |
| +xy | 0.019 | −0.001 | −0.004 | −0.010 | 0.003 | 0.068 | 0.039 | 0.011 |
| −xy | −0.021 | 0.000 | 0.003 | 0.009 | −0.003 | −0.068 | 0.040 | 0.010 |

Each column of the stiffness is the difference between two such stresses over 0.012. So C₁₁ = (0.202 − (−0.211))/0.012 = 34.4 GPa. Making the matrix symmetric and giving it the relaxed structure's symmetry changes no entry by more than 0.1 GPa.

| C (GPa) | xx | yy | zz | yz | xz | xy |
| --- | --- | --- | --- | --- | --- | --- |
| xx | 34.4 | 14.9 | 12.5 | 0.5 | 1.8 | 3.3 |
| yy | 14.9 | 31.2 | 14.9 | 2.4 | −1.3 | −0.1 |
| zz | 12.5 | 14.9 | 32.4 | 3.6 | 3.0 | −0.6 |
| yz | 0.5 | 2.4 | 3.6 | 11.1 | −2.1 | −1.5 |
| xz | 1.8 | −1.3 | 3.0 | −2.1 | 7.6 | 0.5 |
| xy | 3.3 | −0.1 | −0.6 | −1.5 | 0.5 | 11.3 |

Its least eigenvalue is 5.5 GPa, so it resists every strain. Its inverse is the compliance S, and one over the sum of S's upper left nine entries is the static bulk modulus under even pressure, 19.3 GPa.

### Grüneisen parameters

The force constants were calculated again in each of the twelve strained cells. A mode with eigenvector e and angular frequency ω then has γᵢ = −⟨e|∂D/∂εᵢ|e⟩/(2ω²) = −∂ln ω/∂εᵢ, where D is the dynamical matrix, and its volume parameter is the mean of γ along x, y and z. The optical modes at Γ are these. Modes within 0.005 THz share their mean. No separate long-range electric term is added to the phonons, so the splitting of longitudinal from transverse optical modes is missing at Γ and rough near it.

| Mode | THz | Mostly | γ xx | γ yy | γ zz | γ volume |
| --- | --- | --- | --- | --- | --- | --- |
| 4 | 0.64 | Br 66% | 3.44 | −0.47 | 4.34 | 2.44 |
| 5 | 0.79 | Br 52% | 1.63 | 1.20 | 1.42 | 1.42 |
| 6 | 0.88 | Br 46% | −0.84 | 0.36 | −1.66 | −0.71 |
| 7 | 0.91 | Au 55% | 2.23 | 1.10 | 0.83 | 1.39 |
| 8 | 1.02 | Au 59% | 2.26 | 1.43 | 1.02 | 1.57 |
| 9 | 1.08 | Au 54% | 0.18 | 0.28 | −0.15 | 0.10 |
| 10 | 1.11 | Br 42% | 0.95 | 1.18 | 1.35 | 1.16 |
| 11 | 1.16 | Au 48% | 0.52 | 1.58 | 1.67 | 1.25 |
| 12 | 1.21 | Rb 58% | 0.57 | 1.11 | 1.87 | 1.18 |
| 13 | 1.25 | Br 52% | 1.47 | 1.38 | 1.22 | 1.35 |
| 14 | 1.32 | Au 45% | 2.08 | 1.66 | 1.25 | 1.67 |
| 15 | 1.41 | Br 60% | 1.70 | 1.46 | 1.27 | 1.48 |
| 16 | 1.45 | Br 48% | 1.32 | 1.64 | 1.18 | 1.38 |
| 17 | 1.48 | Rb 44% | 1.44 | 1.99 | 2.15 | 1.86 |
| 18 | 1.52 | Br 39% | 1.04 | 1.00 | 0.79 | 0.94 |
| 19 | 1.57 | Br 57% | 1.62 | 0.58 | 0.51 | 0.90 |
| 20 | 1.64 | Au 40% | 1.41 | 0.64 | 0.54 | 0.86 |
| 21 | 1.65 | Br 39% | 2.28 | 1.61 | 1.20 | 1.70 |
| 22 | 1.70 | Br 47% | 1.99 | 1.95 | 1.89 | 1.94 |
| 23 | 1.73 | Rb 50% | 2.10 | 1.19 | 1.64 | 1.65 |
| 24 | 1.76 | Br 55% | 1.16 | 1.12 | 0.94 | 1.08 |
| 25 | 1.83 | Br 57% | 1.67 | 1.42 | 1.52 | 1.54 |
| 26 | 1.86 | Br 74% | 0.63 | 1.25 | 1.73 | 1.20 |
| 27 | 1.92 | Br 67% | 1.55 | 1.70 | 1.54 | 1.60 |
| 28 | 1.98 | Br 42% | 1.36 | 1.53 | 1.70 | 1.53 |
| 29 | 2.01 | Br 50% | 1.25 | 1.25 | 2.20 | 1.57 |
| 30 | 2.06 | Br 39% | 0.77 | 0.59 | 1.27 | 0.88 |
| 31 | 2.11 | Br 72% | 0.79 | 1.68 | 1.32 | 1.27 |
| 32 | 2.12 | Br 63% | 2.12 | 1.41 | 1.22 | 1.58 |
| 33 | 2.18 | Br 66% | 0.99 | 1.69 | 2.12 | 1.60 |
| 34 | 2.28 | Br 73% | 0.75 | 1.37 | 0.86 | 0.99 |
| 35 | 2.30 | Br 66% | 1.10 | 1.53 | 1.88 | 1.50 |
| 36 | 2.35 | Br 74% | 1.34 | 1.46 | 1.26 | 1.35 |
| 37 | 2.40 | Br 65% | 1.18 | 1.67 | 1.71 | 1.52 |
| 38 | 2.44 | Br 60% | 0.87 | 1.88 | 1.50 | 1.42 |
| 39 | 2.49 | Br 73% | 1.83 | 1.52 | 1.37 | 1.57 |
| 40 | 2.54 | Br 72% | 1.35 | 2.61 | 0.48 | 1.48 |
| 41 | 2.58 | Br 65% | 1.50 | 1.37 | 1.35 | 1.41 |
| 42 | 2.62 | Br 76% | 1.48 | 2.19 | 2.29 | 1.99 |
| 43 | 2.66 | Br 56% | 1.38 | 1.86 | 2.44 | 1.89 |
| 44 | 2.72 | Br 71% | 1.43 | 1.73 | 1.90 | 1.68 |
| 45 | 2.74 | Au 71% | 0.97 | 0.74 | 1.30 | 1.00 |
| 46 | 2.82 | Br 62% | 1.11 | 1.71 | 1.62 | 1.48 |
| 47 | 2.85 | Br 64% | 0.87 | 2.14 | 1.44 | 1.48 |
| 48 | 2.89 | Br 81% | 0.71 | 1.00 | 1.17 | 0.96 |
| 49 | 3.02 | Br 77% | 1.46 | 1.22 | 1.75 | 1.48 |
| 50 | 3.06 | Br 77% | 1.13 | 1.10 | 1.04 | 1.09 |
| 51 | 3.09 | Br 76% | 1.06 | 1.14 | 1.13 | 1.11 |
| 52 | 3.13 | Br 89% | 1.59 | 2.68 | 0.55 | 1.61 |
| 53 | 3.14 | Br 84% | 1.24 | 1.32 | 1.10 | 1.22 |
| 54 | 3.21 | Br 78% | 1.18 | 1.09 | 0.53 | 0.93 |
| 55 | 3.31 | Br 80% | 1.04 | 1.45 | 1.05 | 1.18 |
| 56 | 3.39 | Br 96% | 2.07 | 1.19 | 0.74 | 1.33 |
| 57 | 3.46 | Br 95% | 1.65 | 0.83 | 1.17 | 1.22 |
| 58 | 3.59 | Br 85% | 1.00 | 0.89 | 0.30 | 0.73 |
| 59 | 3.64 | Br 83% | 1.34 | 1.60 | 0.99 | 1.31 |
| 60 | 3.80 | Br 81% | 0.45 | 1.19 | 0.60 | 0.75 |
| 61 | 4.24 | Br 92% | 1.07 | 0.88 | 0.73 | 0.89 |
| 62 | 4.28 | Br 91% | 0.55 | 0.49 | 0.99 | 0.68 |
| 63 | 4.47 | Br 96% | 1.45 | 0.66 | 0.80 | 0.97 |
| 64 | 4.66 | Br 84% | 1.26 | 3.76 | 0.31 | 1.78 |
| 65 | 4.78 | Mg 59% | 1.90 | 6.96 | 0.30 | 3.05 |
| 66 | 4.88 | Br 68% | 1.49 | 5.25 | 0.28 | 2.34 |
| 67 | 5.30 | Br 93% | 0.22 | 0.30 | 0.87 | 0.46 |
| 68 | 5.86 | Mg 56% | 2.26 | 2.53 | 0.15 | 1.65 |
| 69 | 5.89 | Br 82% | 1.00 | 0.99 | 0.16 | 0.72 |
| 70 | 6.03 | Br 97% | 0.35 | 0.30 | 0.35 | 0.33 |
| 71 | 6.22 | Br 94% | 0.15 | 0.45 | 0.52 | 0.37 |
| 72 | 6.30 | Mg 81% | 1.82 | 3.27 | 0.33 | 1.81 |
| 73 | 6.62 | Mg 81% | 2.65 | 0.21 | 0.72 | 1.19 |
| 74 | 7.02 | Br 61% | 0.15 | 0.04 | 0.39 | 0.19 |
| 75 | 7.30 | Br 41% | 0.52 | 0.40 | 0.45 | 0.46 |
| 76 | 7.33 | Br 43% | 0.49 | 0.32 | 0.36 | 0.39 |
| 77 | 7.41 | Br 56% | 0.43 | 0.32 | 0.55 | 0.43 |
| 78 | 7.43 | Br 42% | 0.49 | 0.38 | 0.54 | 0.47 |
| 79 | 7.56 | Mg 69% | 1.81 | 0.17 | 0.64 | 0.87 |
| 80 | 8.03 | Mg 88% | 1.04 | 0.20 | 0.90 | 0.71 |
| 81 | 8.08 | Mg 87% | 0.12 | −0.31 | 1.22 | 0.35 |
| 82 | 8.23 | Mg 91% | 0.78 | 0.22 | 0.81 | 0.60 |
| 83 | 8.75 | Mg 91% | 0.73 | 0.12 | 1.00 | 0.62 |
| 84 | 8.87 | Mg 87% | 0.09 | −0.37 | 0.81 | 0.18 |

Over the whole mesh, with the branches numbered by frequency at each wave vector:

| Branch | Range (THz) | Mean γ | Its standard deviation | Heat capacity at 300 K (k) | Mostly |
| --- | --- | --- | --- | --- | --- |
| 1 | 0.08 to 0.63 | 1.28 | 0.90 | 0.996 | Br 47% |
| 2 | 0.13 to 0.70 | 1.04 | 0.68 | 0.999 | Au 44% |
| 3 | 0.26 to 0.80 | 1.67 | 0.44 | 0.999 | Br 46% |
| 4 | 0.59 to 0.88 | 1.46 | 0.47 | 0.999 | Br 45% |
| 5 | 0.73 to 0.94 | 1.38 | 0.46 | 0.998 | Br 43% |
| 6 | 0.83 to 0.98 | 1.19 | 0.59 | 0.998 | Au 42% |
| 7 | 0.88 to 1.03 | 1.25 | 0.48 | 0.998 | Au 43% |
| 8 | 0.96 to 1.06 | 1.08 | 0.44 | 0.998 | Br 41% |
| 9 | 1.03 to 1.12 | 1.10 | 0.42 | 0.998 | Br 41% |
| 10 | 1.08 to 1.17 | 0.93 | 0.39 | 0.997 | Br 39% |
| 11 | 1.13 to 1.22 | 1.10 | 0.35 | 0.997 | Br 39% |
| 12 | 1.18 to 1.26 | 1.27 | 0.29 | 0.997 | Br 41% |
| 13 | 1.22 to 1.34 | 1.25 | 0.28 | 0.997 | Br 44% |
| 14 | 1.27 to 1.39 | 1.38 | 0.23 | 0.996 | Br 45% |
| 15 | 1.32 to 1.43 | 1.27 | 0.22 | 0.996 | Br 43% |
| 16 | 1.38 to 1.50 | 1.26 | 0.24 | 0.996 | Br 45% |
| 17 | 1.43 to 1.52 | 1.33 | 0.27 | 0.995 | Br 46% |
| 18 | 1.48 to 1.57 | 1.40 | 0.26 | 0.995 | Br 46% |
| 19 | 1.53 to 1.62 | 1.50 | 0.22 | 0.995 | Br 50% |
| 20 | 1.58 to 1.68 | 1.50 | 0.19 | 0.994 | Br 49% |
| 21 | 1.61 to 1.72 | 1.53 | 0.22 | 0.994 | Br 48% |
| 22 | 1.65 to 1.76 | 1.46 | 0.18 | 0.994 | Br 51% |
| 23 | 1.71 to 1.81 | 1.47 | 0.21 | 0.993 | Br 51% |
| 24 | 1.74 to 1.87 | 1.50 | 0.22 | 0.993 | Br 54% |
| 25 | 1.79 to 1.90 | 1.52 | 0.18 | 0.993 | Br 54% |
| 26 | 1.82 to 1.94 | 1.45 | 0.18 | 0.992 | Br 54% |
| 27 | 1.88 to 1.98 | 1.40 | 0.18 | 0.992 | Br 57% |
| 28 | 1.93 to 2.01 | 1.43 | 0.17 | 0.992 | Br 58% |
| 29 | 1.97 to 2.04 | 1.44 | 0.16 | 0.991 | Br 58% |
| 30 | 2.02 to 2.11 | 1.42 | 0.16 | 0.991 | Br 57% |
| 31 | 2.06 to 2.16 | 1.34 | 0.17 | 0.991 | Br 60% |
| 32 | 2.11 to 2.20 | 1.29 | 0.19 | 0.990 | Br 62% |
| 33 | 2.14 to 2.25 | 1.37 | 0.19 | 0.990 | Br 62% |
| 34 | 2.19 to 2.29 | 1.37 | 0.20 | 0.989 | Br 64% |
| 35 | 2.24 to 2.34 | 1.35 | 0.16 | 0.989 | Br 65% |
| 36 | 2.30 to 2.37 | 1.31 | 0.19 | 0.988 | Br 68% |
| 37 | 2.35 to 2.45 | 1.33 | 0.18 | 0.988 | Br 63% |
| 38 | 2.41 to 2.49 | 1.34 | 0.17 | 0.987 | Br 66% |
| 39 | 2.45 to 2.54 | 1.42 | 0.15 | 0.987 | Br 67% |
| 40 | 2.50 to 2.60 | 1.49 | 0.19 | 0.986 | Br 67% |
| 41 | 2.55 to 2.64 | 1.61 | 0.16 | 0.986 | Br 65% |
| 42 | 2.58 to 2.67 | 1.52 | 0.18 | 0.985 | Br 66% |
| 43 | 2.63 to 2.70 | 1.51 | 0.17 | 0.985 | Br 56% |
| 44 | 2.68 to 2.75 | 1.32 | 0.16 | 0.984 | Br 48% |
| 45 | 2.71 to 2.80 | 1.33 | 0.14 | 0.984 | Br 65% |
| 46 | 2.75 to 2.85 | 1.34 | 0.14 | 0.983 | Br 70% |
| 47 | 2.80 to 2.89 | 1.34 | 0.13 | 0.983 | Br 71% |
| 48 | 2.85 to 2.97 | 1.36 | 0.18 | 0.982 | Br 75% |
| 49 | 2.88 to 3.04 | 1.39 | 0.13 | 0.981 | Br 76% |
| 50 | 2.92 to 3.07 | 1.32 | 0.11 | 0.981 | Br 77% |
| 51 | 3.00 to 3.12 | 1.30 | 0.13 | 0.980 | Br 79% |
| 52 | 3.04 to 3.16 | 1.32 | 0.18 | 0.980 | Br 82% |
| 53 | 3.09 to 3.24 | 1.34 | 0.18 | 0.979 | Br 82% |
| 54 | 3.16 to 3.35 | 1.16 | 0.20 | 0.978 | Br 82% |
| 55 | 3.28 to 3.42 | 1.02 | 0.13 | 0.977 | Br 84% |
| 56 | 3.36 to 3.49 | 1.05 | 0.19 | 0.975 | Br 88% |
| 57 | 3.41 to 3.58 | 1.09 | 0.12 | 0.974 | Br 90% |
| 58 | 3.54 to 3.65 | 1.09 | 0.13 | 0.973 | Br 88% |
| 59 | 3.62 to 3.93 | 0.83 | 0.12 | 0.971 | Br 89% |
| 60 | 3.78 to 4.00 | 0.85 | 0.07 | 0.969 | Br 91% |
| 61 | 4.17 to 4.31 | 1.08 | 0.25 | 0.963 | Br 84% |
| 62 | 4.25 to 4.42 | 1.12 | 0.20 | 0.961 | Br 86% |
| 63 | 4.36 to 4.50 | 1.06 | 0.13 | 0.959 | Br 89% |
| 64 | 4.48 to 4.69 | 1.31 | 0.26 | 0.956 | Br 85% |
| 65 | 4.79 to 5.05 | 2.40 | 0.25 | 0.950 | Br 54% |
| 66 | 4.89 to 5.31 | 1.65 | 0.80 | 0.945 | Br 66% |
| 67 | 5.30 to 5.65 | 1.09 | 0.76 | 0.941 | Br 71% |
| 68 | 5.54 to 5.88 | 2.05 | 0.34 | 0.933 | Mg 70% |
| 69 | 5.85 to 5.93 | 0.39 | 0.18 | 0.929 | Br 95% |
| 70 | 5.99 to 6.05 | 0.45 | 0.37 | 0.926 | Br 92% |
| 71 | 6.03 to 6.25 | 0.93 | 0.66 | 0.922 | Br 69% |
| 72 | 6.24 to 6.53 | 1.12 | 0.58 | 0.919 | Br 54% |
| 73 | 6.64 to 7.01 | 0.68 | 0.27 | 0.904 | Mg 52% |
| 74 | 7.01 to 7.09 | 0.46 | 0.17 | 0.901 | Br 44% |
| 75 | 7.11 to 7.33 | 0.80 | 0.18 | 0.895 | Mg 63% |
| 76 | 7.33 to 7.38 | 0.29 | 0.05 | 0.893 | Br 56% |
| 77 | 7.40 to 7.45 | 0.39 | 0.05 | 0.891 | Br 54% |
| 78 | 7.42 to 7.51 | 0.43 | 0.06 | 0.890 | Br 53% |
| 79 | 7.57 to 7.92 | 0.71 | 0.13 | 0.879 | Mg 81% |
| 80 | 7.93 to 8.09 | 0.60 | 0.10 | 0.874 | Mg 86% |
| 81 | 8.09 to 8.22 | 0.45 | 0.05 | 0.869 | Mg 89% |
| 82 | 8.18 to 8.47 | 0.60 | 0.06 | 0.865 | Mg 88% |
| 83 | 8.69 to 8.83 | 0.57 | 0.09 | 0.851 | Mg 90% |
| 84 | 8.82 to 9.78 | 0.28 | 0.07 | 0.844 | Mg 88% |

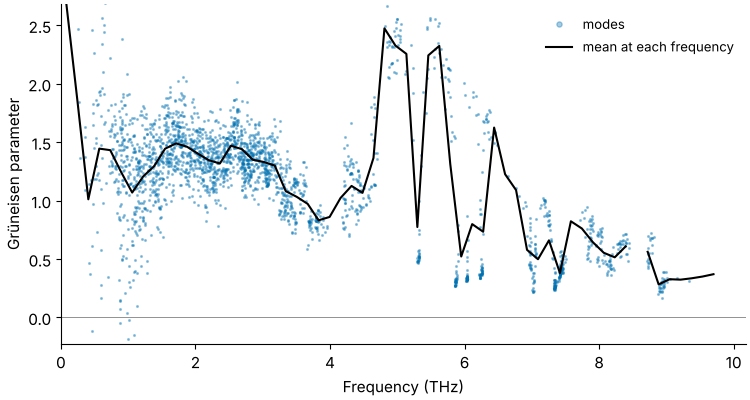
The volume Grüneisen parameters of 2,500 modes of S3 picked at random from the mesh, of which 13 lie outside the plot. A positive one softens as the crystal swells. Modes with a negative one hold 0.3% of the heat capacity at 300 K.

### Expansion to first order

Warming at a fixed cell builds up a thermal pressure, positive in compression, whose slope with temperature is Σ c·γᵢ/V over the modes, where c is a mode's heat capacity. Letting the cell yield turns that into α = S·Σ c·γ/V. At 300 K, Cv = 2.9000 k per atom and V = 29.598 Å³ per atom, so Cv/V = 1.3528 MPa/K.

| Direction | γ, weighted by heat capacity | Thermal pressure's slope (MPa/K) | α (10⁻⁶/K) |
| --- | --- | --- | --- |
| xx | 1.239 | 1.676 | 27.00 |
| yy | 1.295 | 1.752 | 32.23 |
| zz | 1.066 | 1.442 | 22.40 |
| yz | 0.090 | 0.121 | −7.61 |
| xz | −0.054 | −0.074 | −22.38 |
| xy | 0.135 | 0.183 | 9.78 |

The first three add up to a volume coefficient of 81.6×10⁻⁶/K, and the shears are engineering strains. The tensor's principal values are 13.3, 27.7, 40.7×10⁻⁶/K. Zero-point motion alone swells the static cell by 0.56% in volume. The heat capacity at constant pressure adds T·V·α·C·α, which is 0.0878 k per atom at 300 K.

| T (K) | γ = αBV/Cv | α along a (10⁻⁶/K) | along b | along c | α volume | Volume over the static one (%) | Cp (J/(K mol of atoms)) |
| --- | --- | --- | --- | --- | --- | --- | --- |
| 30 | 1.345 | 12.11 | 7.42 | 15.51 | 32.24 | 0.597 | 8.257 |
| 40 | 1.328 | 15.10 | 11.87 | 19.30 | 43.01 | 0.635 | 11.169 |
| 50 | 1.310 | 17.29 | 15.81 | 21.53 | 51.06 | 0.682 | 13.448 |
| 75 | 1.267 | 20.84 | 22.78 | 23.83 | 63.58 | 0.827 | 17.363 |
| 100 | 1.234 | 22.94 | 26.59 | 24.65 | 70.31 | 0.995 | 19.777 |
| 125 | 1.211 | 24.27 | 28.70 | 25.08 | 74.26 | 1.176 | 21.335 |
| 150 | 1.196 | 25.14 | 29.93 | 25.36 | 76.72 | 1.365 | 22.380 |
| 200 | 1.179 | 26.16 | 31.21 | 25.70 | 79.46 | 1.757 | 23.646 |
| 250 | 1.170 | 26.69 | 31.81 | 25.89 | 80.84 | 2.158 | 24.369 |
| 300 | 1.164 | 27.00 | 32.14 | 26.00 | 81.63 | 2.564 | 24.842 |
| 350 | 1.161 | 27.19 | 32.34 | 26.07 | 82.12 | 2.974 | 25.186 |
| 400 | 1.159 | 27.32 | 32.47 | 26.12 | 82.44 | 3.385 | 25.458 |
| 450 | 1.158 | 27.41 | 32.56 | 26.15 | 82.66 | 3.798 | 25.686 |
| 500 | 1.156 | 27.47 | 32.62 | 26.17 | 82.83 | 4.212 | 25.887 |
| 600 | 1.155 | 27.56 | 32.71 | 26.20 | 83.04 | 5.041 | 26.239 |

Under 30 K the mesh is too coarse for the few modes that count. By 700 K the strain from warming has passed 1.7% in the mean or 3% in one direction, and a theory of first order gives no value.

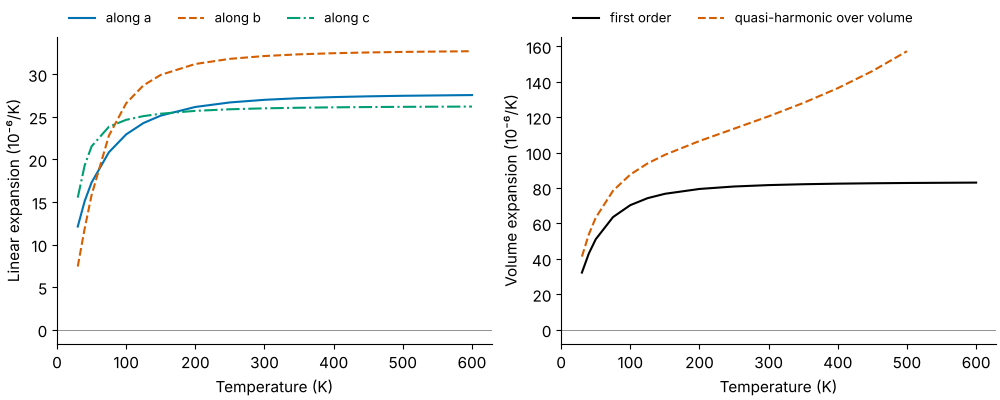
The coefficients of thermal expansion of S3, along the conventional cell's axes to first order (left) and of its volume (right). The first-order curves end before the strain from warming passes 1.7% in the mean or 3% in one direction. The quasi-harmonic curve ends where its least free energy leaves the volumes in the fit, or at 1,000 K.

### The quasi-harmonic approximation over volume

At each of these volumes the cell's shape and the atoms were relaxed in the static potential, and the phonons were calculated again. Energies are in meV per atom, the static one being measured from the static minimum.

| Change (%) | Volume (Å³/atom) | Static energy | Static pressure (GPa) | Lowest mode (THz) | Mean (THz) | Phonons' free energy at 0 K | 300 K | 600 K | 900 K | In the fit |
| --- | --- | --- | --- | --- | --- | --- | --- | --- | --- | --- |
| −3.5 | 28.562 | 2.39 | 0.772 | 0.10 | 3.496 | 21.69 | −60.77 | −231.20 | −441.74 | yes |
| −2.0 | 29.006 | 0.75 | 0.416 | 0.09 | 3.439 | 21.34 | −62.33 | −234.26 | −446.32 | yes |
| −1.0 | 29.302 | 0.18 | 0.200 | 0.09 | 3.403 | 21.11 | −63.37 | −236.30 | −449.36 | yes |
| 0.0 | 29.598 | 0.00 | 0.000 | 0.08 | 3.367 | 20.89 | −64.46 | −238.44 | −452.56 | yes |
| 1.0 | 29.894 | 0.17 | −0.187 | 0.08 | 3.334 | 20.69 | −65.41 | −240.31 | −455.36 | yes |
| 2.0 | 30.190 | 0.68 | −0.359 | 0.08 | 3.303 | 20.49 | −66.36 | −242.20 | −458.18 | yes |
| 3.5 | 30.634 | 2.01 | −0.593 | 0.08 | 3.255 | 20.19 | −67.93 | −245.29 | −462.80 | yes |
| 5.0 | 31.078 | 3.94 | −0.793 | 0.06 | 3.208 | 19.90 | −69.60 | −248.59 | −467.75 | yes |
| 7.0 | 31.670 | 7.28 | −1.004 | 0.06 | 3.158 | 19.59 | −71.61 | −252.57 | −473.70 | yes |
| 9.5 | 32.410 | 12.06 | −0.980 | 0.05 | 3.169 | 19.66 | −73.51 | −256.43 | −479.49 | no |

Modes that are imaginary or under 0.1 THz are left out of the sums, and take their entropy with them. So the fit uses the longest run of volumes round the static one in which a real lowest mode keeps a third of its frequency, the share that is left out changes by under 0.05%, the cell relaxed, and the results lie on smooth curves.

The static energy is fitted by a third-order Birch–Murnaghan curve, which gives the calculated pressures within 0.02 GPa, and the phonons' free energy by a parabola, which misses it at 300 K by at most 0.077 meV per atom. Their sum F is least at the equilibrium volume. There B = V·∂²F/∂V², α = (∂s/∂V)/B with s the entropy, and Cp = Cv + T·V·B·α².

| T (K) | Volume (Å³/atom) | B (GPa) | α volume (10⁻⁶/K) | The same to first order | Cp (J/(K mol of atoms)) |
| --- | --- | --- | --- | --- | --- |
| 0 | 29.7709 | 18.9 | 0.0 | 0.0 | 0.000 |
| 50 | 29.8182 | 18.6 | 63.2 | 51.1 | 13.557 |
| 75 | 29.8711 | 18.3 | 78.5 | 63.6 | 17.492 |
| 100 | 29.9340 | 17.9 | 87.6 | 70.3 | 19.927 |
| 125 | 30.0016 | 17.6 | 93.9 | 74.3 | 21.507 |
| 150 | 30.0739 | 17.2 | 98.7 | 76.7 | 22.581 |
| 200 | 30.2293 | 16.5 | 106.5 | 79.5 | 23.921 |
| 250 | 30.3963 | 15.7 | 113.5 | 80.8 | 24.745 |
| 300 | 30.5742 | 15.0 | 120.5 | 81.6 | 25.350 |
| 350 | 30.7646 | 14.2 | 128.0 | 82.1 | 25.864 |
| 400 | 30.9681 | 13.4 | 136.4 | 82.4 | 26.351 |
| 450 | 31.1880 | 12.6 | 146.0 | 82.7 | 26.852 |
| 500 | 31.4250 | 11.7 | 157.2 | 82.8 | 27.396 |

By 600 K the least free energy has left the volumes in the fit, and no value is given.

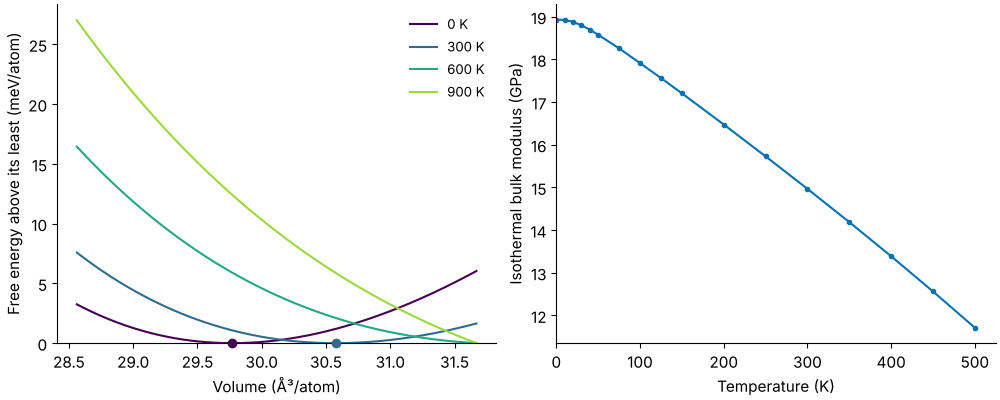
The fitted quasi-harmonic free energy of S3 against volume, each curve measured from its own lowest value, with a dot on each minimum that lies inside the range (left). The bulk modulus is the curvature at the minimum (right).

### Error bars

The first-order calculation was repeated with a supercell of 560 atoms, a mesh of 8×6×4 and strains of ±1.0%. Its lowest mode is 0.14 THz. At 300 K the two runs give the following.

| Run | α along a (10⁻⁶/K) | along b | along c | α volume | γ = αBV/Cv | Static B (GPa) | Cp (J/(K mol of atoms)) | Entropy (J/(K mol of atoms)) |
| --- | --- | --- | --- | --- | --- | --- | --- | --- |
| Main | 27.00 | 32.14 | 26.00 | 81.63 | 1.16 | 19.30 | 24.84 | 46.53 |
| Repeated | 30.14 | 34.71 | 32.85 | 90.65 | 1.30 | 19.35 | 24.98 | 46.54 |

The fit over volume was repeated without an outer volume.

| Fit | B (GPa) | α volume (10⁻⁶/K) |
| --- | --- | --- |
| All volumes | 14.97 | 120.47 |
| Without the smallest | 14.77 | 122.12 |
| Without the largest | 15.17 | 119.19 |

The potential was tested against r²SCAN+rVV10 in a cell of 28 atoms of S3, at rest and with every atom moved at random by about 0.06 Å along each axis, one way and then the opposite way. The part of the forces that changes sign is harmonic, and the part that keeps its sign is anharmonic.

| Part | DFT's rms force (eV/Å) | The potential's over DFT's, by least squares | Rms miss |
| --- | --- | --- | --- |
| Harmonic | 0.3904 | 1.00 | 2% |
| Anharmonic | 0.0553 | 1.01 | 3% |

Scaling each set of constants to match DFT gives a further row. The expansion goes as the cubic constants over the square of the harmonic ones, γ as their plain ratio, B as the harmonic ones, and the entropy as −1.5R times their logarithm.

| Value | Source | Arithmetic | Change |
| --- | --- | --- | --- |
| Volume expansion, first order (10⁻⁶/K) | supercell, mesh and strain | 90.65 − 81.63 | 9.02 |
| Volume expansion, first order (10⁻⁶/K) | the two theories | 120.47 − 81.63 | 38.84 |
| Volume expansion, first order (10⁻⁶/K) | the potential against DFT | 81.63 × (1.00²/1.01 − 1) | −0.81 |
| Volume expansion, quasi-harmonic over volume (10⁻⁶/K) | the two theories | 81.63 − 120.47 | −38.84 |
| Volume expansion, quasi-harmonic over volume (10⁻⁶/K) | the fit's range | 122.12 − 120.47 | 1.65 |
| Volume expansion, quasi-harmonic over volume (10⁻⁶/K) | the potential against DFT | 120.47 × (1.00²/1.01 − 1) | −1.19 |
| Grüneisen parameter, αBV/Cv | supercell, mesh and strain | 1.30 − 1.16 | 0.14 |
| Grüneisen parameter, αBV/Cv | the two theories | 38.84 × 0.0143, which is BV/Cv in 10⁶ K | 0.56 |
| Grüneisen parameter, αBV/Cv | the potential against DFT | 1.16 × (1.00/1.01 − 1) | −0.01 |
| Cp (J/(K mol of atoms)) | supercell, mesh and strain | 24.98 − 24.84 | 0.14 |
| Cp (J/(K mol of atoms)) | the expansion's bar | 2 × 39.88/81.63 × 0.73, which is Cp − Cv | 0.71 |
| Vibrational entropy (J/(K mol of atoms)) | supercell, mesh and strain | 46.54 − 46.53 | 0.01 |
| Vibrational entropy (J/(K mol of atoms)) | the potential against DFT | 1.5R × ln 1.00 | 0.00 |
| Static bulk modulus (GPa) | supercell, mesh and strain | 19.35 − 19.30 | 0.05 |
| Static bulk modulus (GPa) | the potential against DFT | 19.30 × (1/1.00 − 1) | 0.00 |
| Bulk modulus, quasi-harmonic over volume (GPa) | the fit's range | 14.77 − 14.97 | −0.20 |
| Bulk modulus, quasi-harmonic over volume (GPa) | the potential against DFT | 14.97 × (1/1.00 − 1) | 0.00 |

A value's bar is the root of the sum of the squares of its changes, and at least one in the last place that is printed.

## The polymorph's values

| At 300 K | Value | Error bar | The bar covers |
| --- | --- | --- | --- |
| Volume expansion, first order (10⁻⁶/K) | 81.6 | ±39.9 | supercell, mesh and strain; the two theories; the potential against DFT |
| Volume expansion, quasi-harmonic over volume (10⁻⁶/K) | 120.5 | ±38.9 | the two theories; the fit's range; the potential against DFT |
| Grüneisen parameter, αBV/Cv | 1.16 | ±0.58 | supercell, mesh and strain; the two theories; the potential against DFT |
| Cp (J/(K mol of atoms)) | 24.84 | ±0.72 | supercell, mesh and strain; the expansion's bar |
| Vibrational entropy (J/(K mol of atoms)) | 46.53 | ±0.01 | supercell, mesh and strain; the potential against DFT |
| Static bulk modulus (GPa) | 19.3 | ±0.1 | supercell, mesh and strain; the potential against DFT |
| Bulk modulus, quasi-harmonic over volume (GPa) | 15.0 | ±0.2 | the fit's range; the potential against DFT |
| Cp (J/(g K)) | 0.278 | ±0.008 | supercell, mesh and strain; the expansion's bar |
| Debye temperature of the hot limit, from the mean square frequency (K) | 251 | not calculated | nothing |

The linear expansion of S3 at 300 K, to first order and in 10⁻⁶/K, is:

| Run | Along a | Along b | Along c | Least principal value | Middle | Greatest |
| --- | --- | --- | --- | --- | --- | --- |
| Main | 27.0 | 32.1 | 26.0 | 13.3 | 27.7 | 40.7 |
| Repeated with other settings | 30.1 | 34.7 | 32.8 | 12.8 | 33.2 | 44.6 |

As a test, six supercells were drawn from the harmonic phonons' own distribution of displacements, with zero-point motion. This is the rms force that the harmonic constants miss in them, as a share of the whole, at the first of 100, 300 and 600 K where it passes 40%. The test's supercell is smaller than the phonons', and has harmonic constants of its own. A large share need not shift an element's mean frequency much.

| T (K) | All atoms of S3 | Mg | Br | Rb | Au |
| --- | --- | --- | --- | --- | --- |
| 300 | 33% | 35% | 32% | 43% | 30% |
| 600 | 52% | 57% | 50% | 63% | 46% |

No bar covers anharmonicity beyond the quasi-harmonic level or the functional's error. The test against DFT enters only as overall ratios of the forces in a fixed cell, and strains nothing, so the potential's error can be far over these bars, most of all in the bulk modulus. In S3 52% of the rms force at 600 K isn't harmonic, so its values at that temperature and above are rough. For Rb in S3 43% of the rms force isn't harmonic at 300 K, so that element's motion is rough from there. No separate long-range electric term is added to the phonons, so the splitting of longitudinal from transverse optical modes is missing at Γ and rough near it. Values above room temperature assume that the phase survives.
